# The vibrations of Co12PbO19

The nominal charges in Co12PbO19 are Co +3, Pb +2 and O -2. These are the harmonic vibrations of its low states, in a learned interatomic potential.

## S1, at 0.0 meV/atom

Harmonic phonons, in a supercell of 192 atoms: the mean frequency is 13.02 THz and the highest 22.67 THz.
At the few wave vectors tested for instability, no mode lies below 0.3i THz.
The zero-point energy is 80.7 meV/atom. The vibrational free energy is 61.8 meV/atom at 300 K and -111.6 at 900 K, with entropies of 1.76 and 4.58 k per atom.

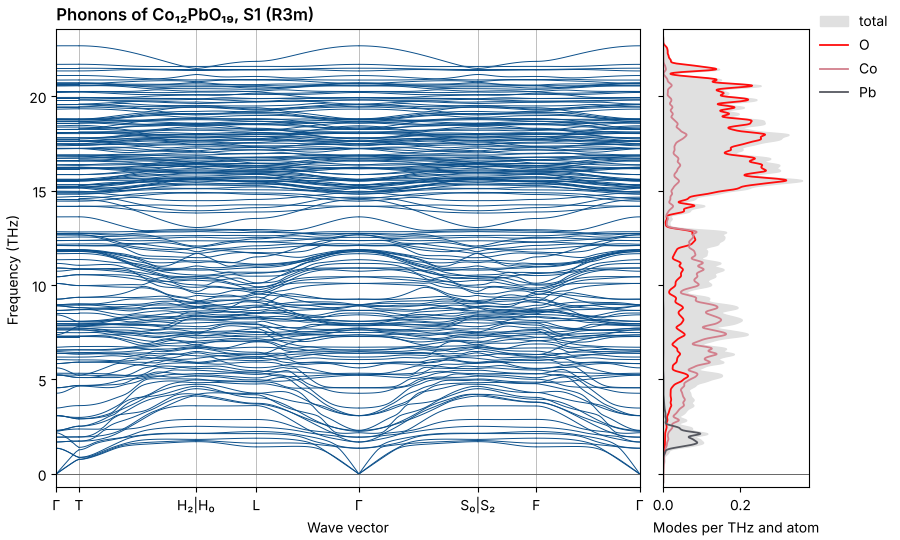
The phonon dispersion of S1, the lowest state, and its density of states by element, from finite displacements in a supercell of 1024 atoms in the learned potential, with no splitting of longitudinal and transverse optical modes at Γ. No branch is imaginary. The top tenth of the frequency range, which ends near 22.7 THz, is 93% O by kinetic energy, and the lowest 15% of the modes are 55% Co, 24% O and 21% Pb.

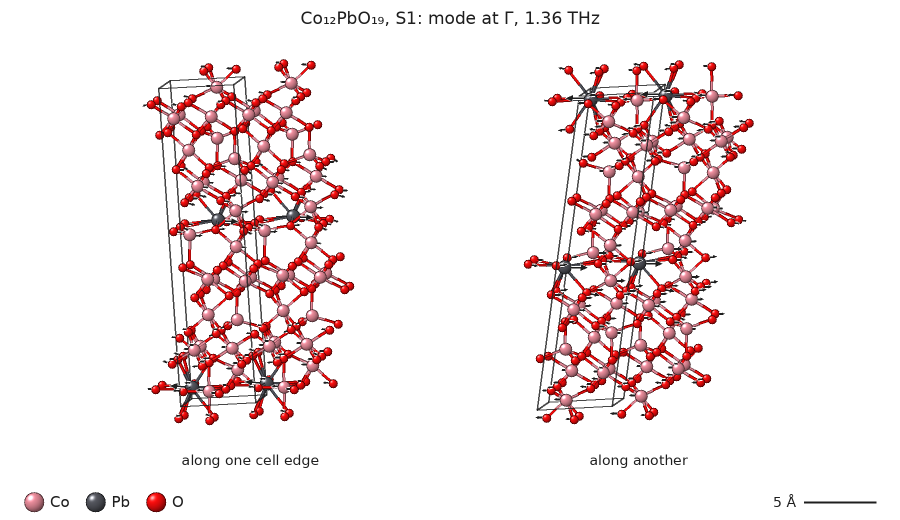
The lowest optical mode at Γ, in S1: 1.36 THz (45 cm⁻¹). By kinetic energy it is 67% Pb and 23% Co. The arrows give the atoms' displacements, much enlarged and seen along two edges of the cell. Those under 15% of the largest are left out.

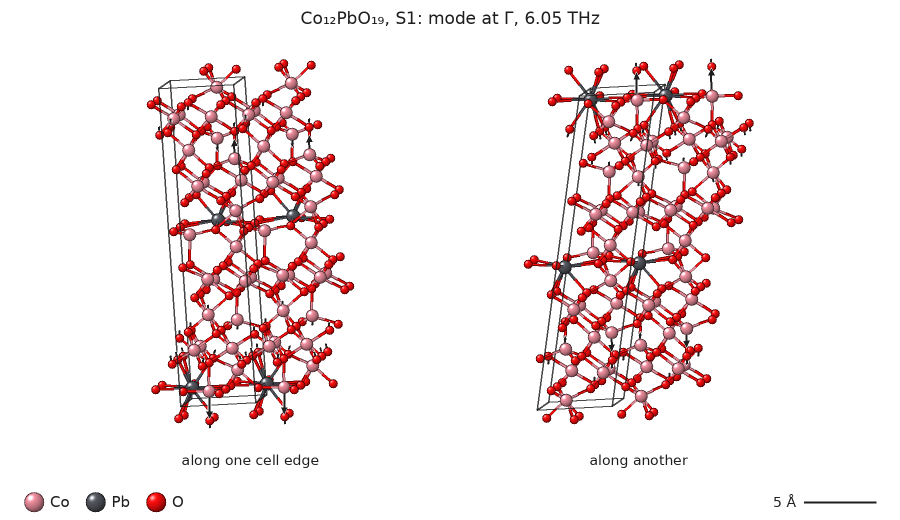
The mode at Γ in which Co carries most of the motion, in S1: 6.05 THz (202 cm⁻¹). By kinetic energy it is 92% Co. The arrows give the atoms' displacements, much enlarged and seen along two edges of the cell. Those under 15% of the largest are left out.

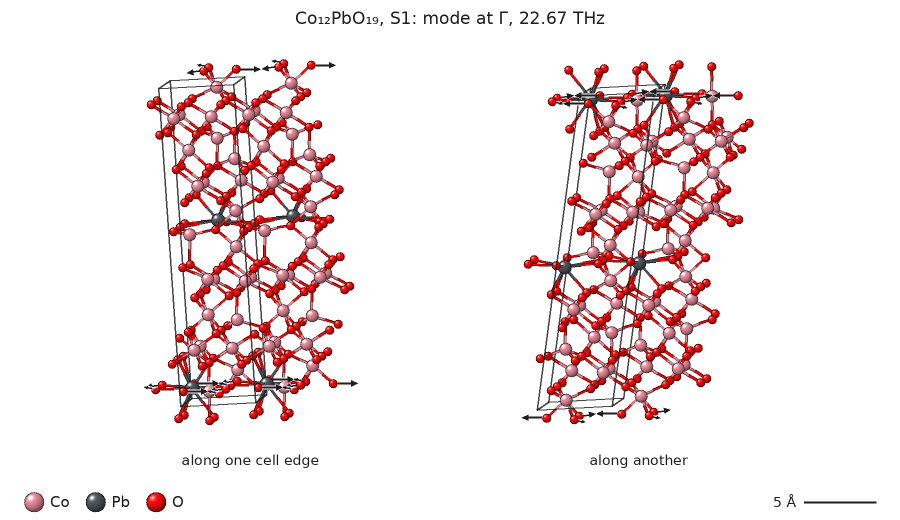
The highest mode at Γ, in S1: 22.67 THz (756 cm⁻¹). By kinetic energy it is 99% O. The arrows give the atoms' displacements, much enlarged and seen along two edges of the cell. Those under 15% of the largest are left out.

## S2, at +0.3 meV/atom

Harmonic phonons, in a supercell of 96 atoms: the mean frequency is 12.45 THz and the highest 24.84 THz.
This small supercell only interpolates most wave vectors, so imaginary modes in it are weak evidence of instability. They came out at q = (0.5, 0, 0), 4.39i THz; q = (0.5, 0.5, 0), 4.39i THz; q = (0.5, 0, 0.5), 4.39i THz; q = (0.5, 0.5, 0.5), 4.39i THz.
On the mesh, 2.1% of the modes came out below 0.3i THz. Imaginary modes count as real in what follows.
The zero-point energy is 78.0 meV/atom. The vibrational free energy is 57.5 meV/atom at 300 K and -122.3 at 900 K, with entropies of 1.86 and 4.71 k per atom.

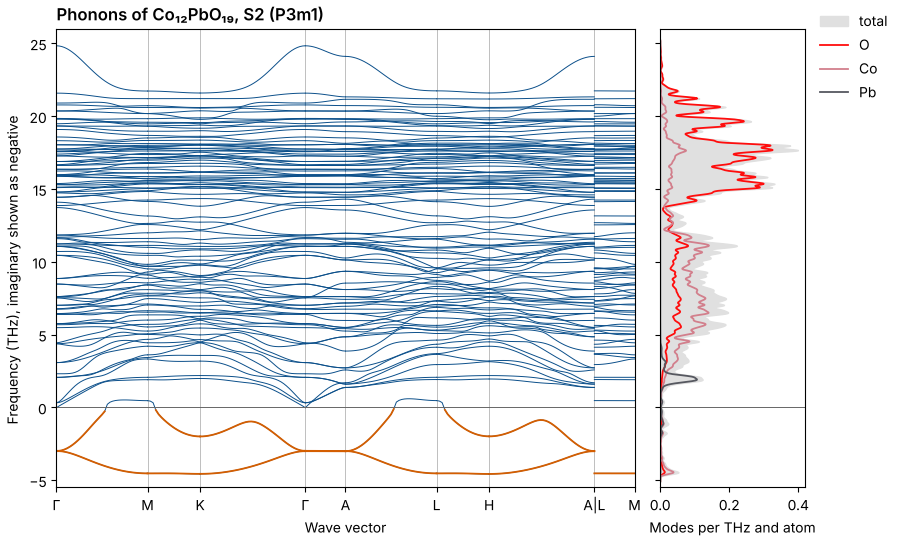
The phonon dispersion of S2, at +0.3 meV/atom, and its density of states by element, from finite displacements in a supercell of 1024 atoms in the learned potential, with no splitting of longitudinal and transverse optical modes at Γ. Branches fall to 4.57i THz, but the energy rises when the atoms are moved along the softest, so that may be a roughness of the potential, and is no sound sign of an instability. The top tenth of the frequency range, which ends near 24.7 THz, is 97% O by kinetic energy.

## S3, at +2.1 meV/atom

Harmonic phonons, in a supercell of 192 atoms: the mean frequency is 12.76 THz and the highest 24.43 THz.
This small supercell only interpolates most wave vectors, so imaginary modes in it are weak evidence of instability. They came out at q = (0, 0, 0.5), 0.53i THz (its cell is too large to follow).
On the mesh, 0.1% of the modes came out below 0.3i THz. Imaginary modes count as real in what follows.
The zero-point energy is 79.2 meV/atom. The vibrational free energy is 59.6 meV/atom at 300 K and -117.0 at 900 K, with entropies of 1.81 and 4.64 k per atom.

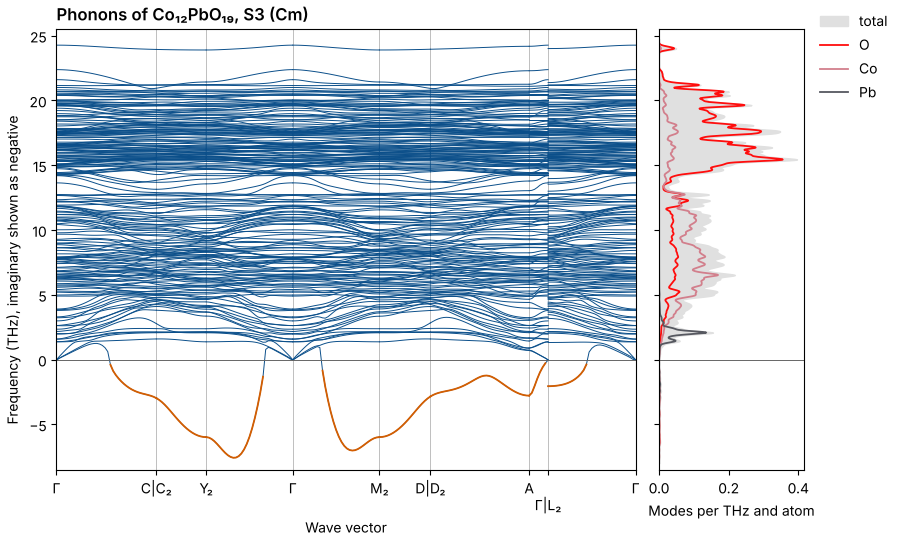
The phonon dispersion of S3, at +2.1 meV/atom, and its density of states by element, from finite displacements in a supercell of 1024 atoms in the learned potential, with no splitting of longitudinal and transverse optical modes at Γ. Branches fall to 7.58i THz, but the energy rises when the atoms are moved along the softest, so that may be a roughness of the potential, and is no sound sign of an instability. The top tenth of the frequency range, which ends near 24.3 THz, is 91% O by kinetic energy.
